# Ion migration: Yb2Os3S8O24, polymorph S10

The nominal charges in Yb2Os3S8O24 are Yb +2, Os +4, S +4 and O -2.

Barriers to a vacancy's hops by the climbing-image nudged elastic band, in a learned interatomic potential that is given the cell's charge. It asks whether any ion moves easily enough to conduct. Only single vacancies are followed. Interstitials, the cost of making a vacancy, its trapping by dopants, grain boundaries and electronic conduction are left out, and the nuclei are classical. In the r²SCAN+rVV10 relaxation this structure had no gap, though another spin order or a hybrid functional may open one. In a true metal the charges are only nominal, and a real vacancy would be screened. No run with vacancies was made. No barrier was checked in DFT.

## The cell

The hops below are between the numbered atoms of the cell as the potential relaxed it.

Relaxed again in the learned potential, the cell has 37 atoms, with a = 7.941, b = 8.243 and c = 8.539 Å, α = 107.0°, β = 95.0° and γ = 103.8°. Its volume is 13.823 Å³ per atom, 0.4% less than in r²SCAN+rVV10. This is the smallest cell with its shortest edges, and all directions below refer to it.

| Atom | Element | x | y | z |
| --- | --- | --- | --- | --- |
| 1 | O | 0.1691 | 0.9716 | 0.5946 |
| 2 | O | 0.1460 | 0.5237 | 0.2182 |
| 3 | O | 0.6059 | 0.0844 | 0.7092 |
| 4 | O | 0.2694 | 0.9449 | 0.9726 |
| 5 | O | 0.8403 | 0.6481 | 0.9544 |
| 6 | O | 0.8764 | 0.9167 | 0.2345 |
| 7 | O | 0.6256 | 0.5317 | 0.7136 |
| 8 | O | 0.3359 | 0.3683 | 0.0757 |
| 9 | O | 0.9095 | 0.2609 | 0.8098 |
| 10 | O | 0.0886 | 0.2081 | 0.5285 |
| 11 | O | 0.8971 | 0.6873 | 0.3560 |
| 12 | O | 0.4970 | 0.9756 | 0.1980 |
| 13 | O | 0.3573 | 0.1466 | 0.4630 |
| 14 | O | 0.7478 | 0.9026 | 0.4709 |
| 15 | O | 0.4047 | 0.8234 | 0.4465 |
| 16 | O | 0.3569 | 0.6923 | 0.9922 |
| 17 | O | 0.6777 | 0.3126 | 0.9698 |
| 18 | O | 0.3589 | 0.4351 | 0.3737 |
| 19 | O | 0.7778 | 0.0567 | 0.9417 |
| 20 | O | 0.6260 | 0.6722 | 0.2083 |
| 21 | O | 0.1057 | 0.2182 | 0.1825 |
| 22 | O | 0.8917 | 0.7774 | 0.7457 |
| 23 | O | 0.3250 | 0.2735 | 0.7509 |
| 24 | O | 0.1837 | 0.8383 | 0.1854 |
| 25 | S | 0.7865 | 0.7943 | 0.3137 |
| 26 | S | 0.3320 | 0.8613 | 0.0876 |
| 27 | S | 0.8195 | 0.6030 | 0.7657 |
| 28 | S | 0.2447 | 0.3856 | 0.2193 |
| 29 | S | 0.7424 | 0.1787 | 0.8583 |
| 30 | S | 0.2381 | 0.1535 | 0.5870 |
| 31 | S | 0.1545 | 0.5979 | 0.5844 |
| 32 | S | 0.7445 | 0.2803 | 0.4349 |
| 33 | Yb | 0.9926 | 0.9491 | 0.0214 |
| 34 | Yb | 0.5228 | 0.4978 | 0.9500 |
| 35 | Os | 0.1651 | 0.7418 | 0.4074 |
| 36 | Os | 0.5705 | 0.0430 | 0.4587 |
| 37 | Os | 0.9685 | 0.4041 | 0.6463 |

## Hops of an O vacancy

Taking out one O ion leaves a cell of charge +2, by the nominal charges, and that was given to the potential. The box was 2×2×2 cells, with 296 sites and a width of 15.1 Å. All energies are differences at one charge. In P1 the cell's 24 O sites are of 24 kinds, with 624 distinct hops of up to 6.5 Å. The shortest, and any others needed to join the sites, were calculated, 48 in all. A longer hop, or a way through another element's sites, can be easier, so the barriers below are upper bounds in that respect.

For each hop both ends were relaxed, and a band of seven images between them was relaxed with its highest image climbing to the saddle, until no nudged force was over 0.03 eV/Å. Each band follows, with the moving ion's fractional coordinates. Energies are measured from the lowest point of all the bands, which is the vacancy's lowest form and can lie between two sites. A band can settle on a ridge or fail to converge, so those that failed, and those within 0.25 eV of the highest crossing, were tried twice more from other starts. The lowest is kept.

Hop 1 takes the ion from the site of atom 24 in cell [0 0 1] to that of atom 4. At the highest image its neighbours are S at 1.42, Yb at 2.39, O at 2.45, O at 2.50, O at 3.01, O at 3.01 Å. The tries that converged had saddles at 3.178, 3.162 and 3.159 eV.

| Path (Å) | x | y | z | Energy (eV) |
| --- | --- | --- | --- | --- |
| 0.00 | 0.183 | 0.848 | 1.182 | 0.961 |
| 0.86 | 0.200 | 0.863 | 1.135 | 1.017 |
| 1.73 | 0.216 | 0.884 | 1.081 | 0.904 |
| 2.61 | 0.212 | 0.874 | 1.059 | 0.987 |
| 3.48 | 0.213 | 0.878 | 1.059 | 3.159 |
| 4.00 | 0.215 | 0.889 | 1.042 | 1.713 |
| 4.52 | 0.221 | 0.898 | 1.022 | 0.983 |
| 5.04 | 0.229 | 0.909 | 1.012 | 0.799 |
| 5.56 | 0.236 | 0.921 | 1.014 | 0.780 |

Hop 2 takes the ion from the site of atom 7 in cell [0 0 0] to that of atom 5. At the highest image its neighbours are S at 1.49, Yb at 2.25, O at 2.43, O at 2.87, O at 3.15, Os at 3.20 Å. The tries that converged had saddles at 0.946, 0.947 and 0.948 eV.

| Path (Å) | x | y | z | Energy (eV) |
| --- | --- | --- | --- | --- |
| 0.00 | 0.661 | 0.549 | 0.783 | 0.769 |
| 0.50 | 0.655 | 0.551 | 0.780 | 0.791 |
| 1.01 | 0.656 | 0.563 | 0.783 | 0.946 |
| 1.36 | 0.658 | 0.564 | 0.777 | 0.822 |
| 1.72 | 0.655 | 0.566 | 0.770 | 0.840 |
| 2.09 | 0.654 | 0.565 | 0.782 | 0.844 |
| 2.46 | 0.656 | 0.560 | 0.790 | 0.630 |
| 2.84 | 0.652 | 0.550 | 0.788 | 0.545 |
| 3.25 | 0.645 | 0.538 | 0.783 | 0.521 |

Hop 3 takes the ion from the site of atom 22 in cell [0 0 0] to that of atom 5. At the highest image its neighbours are S at 1.49, Yb at 2.22, O at 2.44, O at 2.83, O at 2.97, O at 3.10 Å. The tries that converged had saddles at 0.947, 0.945 and 0.945 eV.

| Path (Å) | x | y | z | Energy (eV) |
| --- | --- | --- | --- | --- |
| 0.00 | 0.919 | 0.780 | 0.778 | 0.767 |
| 0.35 | 0.923 | 0.777 | 0.788 | 0.767 |
| 0.70 | 0.925 | 0.783 | 0.789 | 0.850 |
| 1.04 | 0.927 | 0.785 | 0.795 | 0.945 |
| 1.61 | 0.929 | 0.782 | 0.799 | 0.814 |
| 2.19 | 0.937 | 0.775 | 0.812 | 0.829 |
| 2.77 | 0.938 | 0.759 | 0.823 | 0.546 |
| 3.36 | 0.923 | 0.736 | 0.846 | 0.516 |
| 3.94 | 0.902 | 0.714 | 0.874 | 0.518 |

Hop 4 takes the ion from the site of atom 20 in cell [0 0 0] to that of atom 11. At the highest image its neighbours are S at 1.49, Os at 2.24, O at 2.60, O at 2.61, O at 2.68, O at 3.03 Å. The tries that converged had saddles at 3.922, 3.923 and 3.919 eV.

| Path (Å) | x | y | z | Energy (eV) |
| --- | --- | --- | --- | --- |
| 0.00 | 0.691 | 0.638 | 0.227 | 0.583 |
| 0.42 | 0.705 | 0.631 | 0.231 | 0.638 |
| 0.86 | 0.738 | 0.622 | 0.243 | 0.927 |
| 1.30 | 0.779 | 0.623 | 0.266 | 1.420 |
| 1.74 | 0.825 | 0.629 | 0.288 | 1.664 |
| 2.18 | 0.851 | 0.632 | 0.299 | 3.919 |
| 2.60 | 0.871 | 0.651 | 0.312 | 1.518 |
| 3.03 | 0.885 | 0.677 | 0.330 | 0.851 |
| 3.45 | 0.890 | 0.681 | 0.336 | 0.813 |

Hop 5 takes the ion from the site of atom 14 in cell [0 0 0] to that of atom 6. At the highest image its neighbours are S at 1.45, Os at 2.10, O at 2.49, O at 2.50, O at 2.74, O at 2.79 Å. The tries that converged had saddles at 3.889, 3.897 and 3.896 eV.

| Path (Å) | x | y | z | Energy (eV) |
| --- | --- | --- | --- | --- |
| 0.00 | 0.764 | 0.919 | 0.452 | 0.906 |
| 0.54 | 0.761 | 0.911 | 0.449 | 1.007 |
| 1.09 | 0.762 | 0.913 | 0.445 | 1.609 |
| 1.64 | 0.773 | 0.920 | 0.432 | 3.889 |
| 2.68 | 0.775 | 0.925 | 0.410 | 1.021 |
| 3.72 | 0.771 | 0.922 | 0.344 | 1.027 |
| 4.76 | 0.829 | 0.918 | 0.267 | 1.470 |
| 5.82 | 0.857 | 0.922 | 0.235 | 0.560 |
| 6.89 | 0.865 | 0.934 | 0.223 | 0.263 |

Hop 7 takes the ion from the site of atom 17 in cell [0 0 0] to that of atom 3. At the highest image its neighbours are S at 1.43, Yb at 2.38, O at 2.46, O at 2.51, O at 2.82, O at 2.91 Å. The tries that converged had saddles at 3.739 and 3.739 eV.

| Path (Å) | x | y | z | Energy (eV) |
| --- | --- | --- | --- | --- |
| 0.00 | 0.623 | 0.264 | 0.882 | 0.213 |
| 0.77 | 0.625 | 0.266 | 0.892 | 0.409 |
| 1.55 | 0.630 | 0.271 | 0.909 | 0.934 |
| 2.33 | 0.622 | 0.261 | 0.905 | 3.739 |
| 2.99 | 0.620 | 0.253 | 0.874 | 1.938 |
| 3.66 | 0.626 | 0.254 | 0.860 | 1.742 |
| 4.31 | 0.621 | 0.224 | 0.800 | 1.514 |
| 4.96 | 0.612 | 0.174 | 0.743 | 1.001 |
| 5.60 | 0.603 | 0.133 | 0.720 | 0.943 |

Hop 8 takes the ion from the site of atom 19 in cell [0 0 0] to that of atom 9. At the highest image its neighbours are S at 1.42, O at 2.49, O at 2.51, Yb at 2.54, O at 2.67, O at 2.80 Å. The tries that converged had saddles at 3.847 and 3.846 eV.

| Path (Å) | x | y | z | Energy (eV) |
| --- | --- | --- | --- | --- |
| 0.00 | 0.893 | 0.130 | 0.883 | 0.459 |
| 0.60 | 0.875 | 0.117 | 0.883 | 0.584 |
| 1.21 | 0.866 | 0.106 | 0.887 | 1.344 |
| 1.81 | 0.877 | 0.116 | 0.881 | 3.846 |
| 2.76 | 0.876 | 0.122 | 0.899 | 1.049 |
| 3.70 | 0.891 | 0.136 | 0.895 | 0.944 |
| 4.64 | 0.903 | 0.158 | 0.859 | 1.519 |
| 5.57 | 0.912 | 0.227 | 0.814 | 1.147 |
| 6.49 | 0.914 | 0.262 | 0.803 | 0.895 |

Hop 11 takes the ion from the site of atom 21 in cell [0 0 0] to that of atom 2. At the highest image its neighbours are S at 1.47, O at 2.43, O at 2.48, S at 2.96, Os at 3.05, O at 3.16 Å.

| Path (Å) | x | y | z | Energy (eV) |
| --- | --- | --- | --- | --- |
| 0.00 | 0.073 | 0.271 | 0.182 | 0.778 |
| 0.62 | 0.085 | 0.265 | 0.195 | 0.877 |
| 1.24 | 0.092 | 0.259 | 0.200 | 1.266 |
| 1.87 | 0.090 | 0.267 | 0.200 | 2.327 |
| 2.49 | 0.087 | 0.301 | 0.205 | 2.690 |
| 3.10 | 0.092 | 0.371 | 0.225 | 2.999 |
| 3.80 | 0.108 | 0.446 | 0.247 | 2.092 |
| 4.49 | 0.119 | 0.494 | 0.232 | 1.417 |
| 5.19 | 0.123 | 0.513 | 0.210 | 1.303 |

Hop 12 takes the ion from the site of atom 10 in cell [0 1 0] to that of atom 1. At the highest image its neighbours are S at 1.49, O at 2.42, O at 2.44, Os at 2.65, O at 2.71, O at 2.83 Å.

| Path (Å) | x | y | z | Energy (eV) |
| --- | --- | --- | --- | --- |
| 0.00 | 0.079 | 1.171 | 0.529 | 0.891 |
| 1.23 | 0.080 | 1.181 | 0.533 | 1.131 |
| 2.46 | 0.082 | 1.197 | 0.544 | 1.310 |
| 3.68 | 0.093 | 1.208 | 0.565 | 1.513 |
| 4.88 | 0.081 | 1.103 | 0.567 | 2.513 |
| 5.39 | 0.092 | 1.057 | 0.567 | 2.130 |
| 5.90 | 0.108 | 1.020 | 0.559 | 1.397 |
| 6.41 | 0.124 | 0.992 | 0.562 | 0.822 |
| 6.91 | 0.131 | 0.983 | 0.573 | 0.749 |

Hop 14 takes the ion from the site of atom 23 in cell [0 0 0] to that of atom 10. At the highest image its neighbours are S at 1.46, Os at 2.29, O at 2.50, O at 2.53, O at 2.71, S at 2.90 Å. The tries that converged had saddles at 3.583 and 3.575 eV.

| Path (Å) | x | y | z | Energy (eV) |
| --- | --- | --- | --- | --- |
| 0.00 | 0.313 | 0.272 | 0.758 | 0.748 |
| 0.95 | 0.290 | 0.291 | 0.733 | 0.897 |
| 1.90 | 0.214 | 0.296 | 0.693 | 0.805 |
| 2.86 | 0.183 | 0.284 | 0.677 | 0.682 |
| 3.83 | 0.202 | 0.300 | 0.688 | 3.575 |
| 4.51 | 0.191 | 0.291 | 0.670 | 0.883 |
| 5.17 | 0.178 | 0.283 | 0.651 | 0.881 |
| 5.84 | 0.136 | 0.247 | 0.589 | 0.919 |
| 6.51 | 0.096 | 0.210 | 0.546 | 0.842 |

Hop 19 takes the ion from the site of atom 19 in cell [0 0 0] to that of atom 3. At the highest image its neighbours are S at 1.46, Os at 2.22, O at 2.47, O at 2.48, O at 2.53, O at 2.59 Å.

| Path (Å) | x | y | z | Energy (eV) |
| --- | --- | --- | --- | --- |
| 0.00 | 0.733 | 0.014 | 0.858 | 0.213 |
| 0.67 | 0.713 | 0.003 | 0.844 | 0.362 |
| 1.34 | 0.668 | -0.012 | 0.813 | 0.659 |
| 2.01 | 0.622 | -0.018 | 0.765 | 1.764 |
| 2.68 | 0.599 | -0.003 | 0.717 | 4.212 |
| 3.18 | 0.603 | 0.017 | 0.704 | 1.453 |
| 3.67 | 0.612 | 0.048 | 0.706 | 1.023 |
| 4.16 | 0.607 | 0.079 | 0.709 | 0.931 |
| 4.65 | 0.599 | 0.119 | 0.709 | 0.895 |

Hop 21 takes the ion from the site of atom 20 in cell [0 0 0] to that of atom 6. At the highest image its neighbours are S at 1.42, Yb at 2.42, O at 2.45, O at 2.47, O at 2.68, O at 2.74 Å.

| Path (Å) | x | y | z | Energy (eV) |
| --- | --- | --- | --- | --- |
| 0.00 | 0.634 | 0.680 | 0.199 | 0.905 |
| 0.70 | 0.645 | 0.694 | 0.191 | 0.998 |
| 1.41 | 0.655 | 0.699 | 0.187 | 1.569 |
| 2.13 | 0.673 | 0.715 | 0.182 | 3.956 |
| 2.93 | 0.678 | 0.711 | 0.176 | 1.222 |
| 3.73 | 0.709 | 0.745 | 0.163 | 1.152 |
| 4.53 | 0.760 | 0.812 | 0.163 | 1.097 |
| 5.32 | 0.821 | 0.880 | 0.197 | 0.961 |
| 6.10 | 0.872 | 0.922 | 0.226 | 0.813 |

Hop 23 takes the ion from the site of atom 18 in cell [0 0 0] to that of atom 8. At the highest image its neighbours are S at 1.42, O at 2.44, O at 2.48, Yb at 2.52, O at 2.68, O at 2.82 Å. The tries that converged had saddles at 2.551, 2.551 and 2.609 eV.

| Path (Å) | x | y | z | Energy (eV) |
| --- | --- | --- | --- | --- |
| 0.00 | 0.364 | 0.431 | 0.352 | 0.946 |
| 0.97 | 0.368 | 0.427 | 0.333 | 0.991 |
| 1.92 | 0.394 | 0.430 | 0.250 | 0.978 |
| 2.87 | 0.369 | 0.413 | 0.166 | 0.663 |
| 3.80 | 0.369 | 0.398 | 0.134 | 0.694 |
| 4.73 | 0.362 | 0.373 | 0.123 | 2.551 |
| 5.27 | 0.355 | 0.374 | 0.110 | 0.924 |
| 5.81 | 0.354 | 0.375 | 0.105 | 0.071 |
| 6.35 | 0.358 | 0.368 | 0.109 | 0.000 |

Hop 24 takes the ion from the site of atom 9 in cell [0 0 0] to that of atom 3. At the highest image its neighbours are S at 1.70, Os at 2.11, Os at 2.15, O at 2.29, O at 2.29, O at 2.61 Å.

| Path (Å) | x | y | z | Energy (eV) |
| --- | --- | --- | --- | --- |
| 0.00 | 0.902 | 0.253 | 0.791 | 0.214 |
| 1.04 | 0.898 | 0.251 | 0.786 | 0.602 |
| 2.07 | 0.861 | 0.234 | 0.763 | 1.596 |
| 3.09 | 0.757 | 0.190 | 0.695 | 0.920 |
| 4.09 | 0.740 | 0.200 | 0.685 | 0.902 |
| 5.09 | 0.756 | 0.208 | 0.696 | 4.606 |
| 6.33 | 0.759 | 0.204 | 0.691 | 0.993 |
| 7.57 | 0.636 | 0.145 | 0.703 | 1.179 |
| 8.81 | 0.624 | 0.095 | 0.701 | 0.459 |

Hop 25 takes the ion from the site of atom 21 in cell [0 0 0] to that of atom 18. At the highest image its neighbours are S at 1.42, Yb at 2.40, O at 2.44, O at 2.44, O at 2.78, O at 2.82 Å. The tries that converged had saddles at 2.555, 2.561 and 2.553 eV.

| Path (Å) | x | y | z | Energy (eV) |
| --- | --- | --- | --- | --- |
| 0.00 | 0.088 | 0.217 | 0.167 | 0.000 |
| 0.41 | 0.090 | 0.216 | 0.166 | 0.033 |
| 0.83 | 0.088 | 0.212 | 0.167 | 0.241 |
| 1.24 | 0.088 | 0.209 | 0.178 | 1.296 |
| 1.65 | 0.094 | 0.213 | 0.192 | 2.553 |
| 2.71 | 0.108 | 0.219 | 0.186 | 0.646 |
| 3.76 | 0.154 | 0.252 | 0.259 | 0.945 |
| 4.80 | 0.230 | 0.345 | 0.341 | 1.356 |
| 5.83 | 0.319 | 0.414 | 0.375 | 1.304 |

Hop 34 takes the ion from the site of atom 15 in cell [0 0 0] to that of atom 14. At the highest image its neighbours are Os at 1.71, S at 2.36, O at 2.52, O at 2.83, O at 2.90, O at 3.10 Å. The tries that converged had saddles at 4.266, 3.107 and 4.264 eV.

| Path (Å) | x | y | z | Energy (eV) |
| --- | --- | --- | --- | --- |
| 0.00 | 0.409 | 0.811 | 0.431 | 0.263 |
| 1.07 | 0.414 | 0.814 | 0.439 | 0.459 |
| 2.16 | 0.423 | 0.823 | 0.453 | 1.192 |
| 3.27 | 0.482 | 0.833 | 0.470 | 2.228 |
| 4.38 | 0.617 | 0.891 | 0.506 | 3.107 |
| 4.91 | 0.658 | 0.882 | 0.490 | 2.864 |
| 5.44 | 0.695 | 0.873 | 0.469 | 1.126 |
| 5.98 | 0.709 | 0.884 | 0.467 | 0.839 |
| 6.51 | 0.718 | 0.891 | 0.465 | 0.778 |

Hop 36 takes the ion from the site of atom 23 in cell [0 0 −1] to that of atom 8. At the highest image its neighbours are S at 2.01, S at 2.10, Yb at 2.27, O at 2.65, O at 2.66, O at 2.76 Å.

| Path (Å) | x | y | z | Energy (eV) |
| --- | --- | --- | --- | --- |
| 0.00 | 0.314 | 0.269 | -0.227 | 0.946 |
| 0.96 | 0.299 | 0.260 | -0.229 | 0.987 |
| 1.93 | 0.303 | 0.259 | -0.230 | 0.988 |
| 2.90 | 0.306 | 0.261 | -0.231 | 0.661 |
| 3.86 | 0.307 | 0.271 | -0.217 | 0.717 |
| 4.82 | 0.252 | 0.303 | -0.141 | 3.851 |
| 5.78 | 0.230 | 0.358 | -0.054 | 0.935 |
| 6.75 | 0.272 | 0.361 | -0.011 | 0.922 |
| 7.71 | 0.313 | 0.362 | 0.038 | 0.843 |

Hop 37 takes the ion from the site of atom 14 in cell [0 −1 0] to that of atom 3. At the highest image its neighbours are Os at 1.82, S at 1.95, O at 2.46, O at 2.72, O at 2.74, O at 2.81 Å. The tries that converged had saddles at 4.440, 4.686 and 4.670 eV.

| Path (Å) | x | y | z | Energy (eV) |
| --- | --- | --- | --- | --- |
| 0.00 | 0.758 | -0.103 | 0.481 | 0.214 |
| 0.83 | 0.761 | -0.097 | 0.482 | 0.437 |
| 1.64 | 0.767 | -0.087 | 0.486 | 1.232 |
| 2.47 | 0.794 | -0.051 | 0.540 | 4.440 |
| 3.07 | 0.783 | -0.018 | 0.587 | 3.488 |
| 3.68 | 0.747 | 0.004 | 0.621 | 3.201 |
| 4.28 | 0.724 | 0.030 | 0.664 | 1.037 |
| 4.89 | 0.684 | 0.027 | 0.676 | 0.330 |
| 5.49 | 0.657 | 0.030 | 0.680 | 0.263 |

Hop 38 takes the ion from the site of atom 15 in cell [0 −1 0] to that of atom 3. At the highest image its neighbours are Os at 1.86, S at 1.98, O at 2.56, O at 2.60, O at 2.62, O at 2.72 Å.

| Path (Å) | x | y | z | Energy (eV) |
| --- | --- | --- | --- | --- |
| 0.00 | 0.413 | -0.165 | 0.486 | 0.214 |
| 0.51 | 0.414 | -0.150 | 0.515 | 0.339 |
| 1.02 | 0.422 | -0.124 | 0.569 | 1.157 |
| 1.54 | 0.453 | -0.085 | 0.617 | 2.570 |
| 2.06 | 0.499 | -0.042 | 0.656 | 3.772 |
| 2.58 | 0.546 | -0.004 | 0.680 | 1.913 |
| 3.10 | 0.571 | 0.026 | 0.690 | 1.092 |
| 3.62 | 0.584 | 0.055 | 0.698 | 0.840 |
| 4.14 | 0.598 | 0.082 | 0.704 | 0.779 |

Hop 39 takes the ion from the site of atom 6 in cell [0 0 1] to that of atom 5. At the highest image its neighbours are S at 2.00, S at 2.18, Yb at 2.21, Yb at 2.52, O at 2.56, O at 2.70 Å. The tries that converged had saddles at 3.610, 3.609 and 3.610 eV.

| Path (Å) | x | y | z | Energy (eV) |
| --- | --- | --- | --- | --- |
| 0.00 | 0.854 | 0.876 | 1.186 | 0.767 |
| 0.47 | 0.834 | 0.846 | 1.162 | 0.793 |
| 0.92 | 0.819 | 0.815 | 1.140 | 0.890 |
| 1.38 | 0.811 | 0.780 | 1.117 | 1.103 |
| 1.83 | 0.812 | 0.741 | 1.086 | 1.801 |
| 2.29 | 0.817 | 0.714 | 1.041 | 3.609 |
| 2.78 | 0.822 | 0.685 | 0.991 | 1.766 |
| 3.28 | 0.838 | 0.660 | 0.968 | 1.003 |
| 3.78 | 0.847 | 0.652 | 0.958 | 0.906 |

Hop 42 takes the ion from the site of atom 24 in cell [1 0 0] to that of atom 6. At the highest image its neighbours are Os at 1.87, Yb at 2.20, S at 2.43, O at 2.61, O at 2.61, O at 2.66 Å.

| Path (Å) | x | y | z | Energy (eV) |
| --- | --- | --- | --- | --- |
| 0.00 | 1.177 | 0.843 | 0.191 | 0.907 |
| 0.47 | 1.180 | 0.846 | 0.190 | 0.957 |
| 0.95 | 1.183 | 0.848 | 0.196 | 1.320 |
| 1.42 | 1.158 | 0.858 | 0.220 | 2.912 |
| 1.90 | 1.127 | 0.867 | 0.246 | 3.161 |
| 2.81 | 1.109 | 0.879 | 0.267 | 2.836 |
| 3.74 | 1.017 | 0.867 | 0.267 | 2.661 |
| 4.68 | 0.954 | 0.876 | 0.256 | 0.854 |
| 5.63 | 0.936 | 0.890 | 0.247 | 0.781 |

Hop 43 takes the ion from the site of atom 15 in cell [0 −1 0] to that of atom 13. At the highest image its neighbours are Os at 1.92, Os at 2.02, S at 2.07, O at 2.45, O at 2.72, O at 2.74 Å. The tries that converged had saddles at 2.947 and 2.949 eV.

| Path (Å) | x | y | z | Energy (eV) |
| --- | --- | --- | --- | --- |
| 0.00 | 0.399 | -0.183 | 0.444 | 0.820 |
| 0.94 | 0.391 | -0.175 | 0.442 | 1.023 |
| 1.89 | 0.378 | -0.158 | 0.442 | 1.331 |
| 2.84 | 0.351 | -0.110 | 0.436 | 1.882 |
| 3.78 | 0.323 | -0.016 | 0.444 | 2.947 |
| 4.56 | 0.317 | 0.058 | 0.461 | 1.581 |
| 5.34 | 0.332 | 0.103 | 0.454 | 1.162 |
| 6.13 | 0.346 | 0.132 | 0.456 | 0.888 |
| 6.91 | 0.356 | 0.151 | 0.461 | 0.780 |

Hop 44 takes the ion from the site of atom 24 in cell [0 0 0] to that of atom 15. At the highest image its neighbours are Os at 1.90, Os at 2.08, S at 2.12, O at 2.52, O at 2.63, O at 2.65 Å. The tries that converged had saddles at 1.940 and 1.941 eV.

| Path (Å) | x | y | z | Energy (eV) |
| --- | --- | --- | --- | --- |
| 0.00 | 0.193 | 0.835 | 0.190 | 0.779 |
| 1.25 | 0.201 | 0.815 | 0.192 | 0.715 |
| 2.50 | 0.248 | 0.778 | 0.205 | 0.678 |
| 3.74 | 0.310 | 0.793 | 0.246 | 0.807 |
| 4.98 | 0.349 | 0.797 | 0.283 | 0.765 |
| 6.20 | 0.374 | 0.814 | 0.366 | 1.940 |
| 6.80 | 0.384 | 0.826 | 0.414 | 1.267 |
| 7.41 | 0.389 | 0.826 | 0.440 | 0.842 |
| 8.02 | 0.394 | 0.822 | 0.450 | 0.781 |

Hop 46 takes the ion from the site of atom 20 in cell [0 0 1] to that of atom 16. At the highest image its neighbours are S at 2.00, S at 2.05, Yb at 2.23, O at 2.48, O at 2.72, O at 2.76 Å. The tries that converged had saddles at 4.678, 4.670 and 4.667 eV.

| Path (Å) | x | y | z | Energy (eV) |
| --- | --- | --- | --- | --- |
| 0.00 | 0.622 | 0.680 | 1.193 | 0.908 |
| 0.37 | 0.620 | 0.690 | 1.186 | 0.920 |
| 0.74 | 0.614 | 0.702 | 1.177 | 1.000 |
| 1.12 | 0.599 | 0.720 | 1.167 | 1.344 |
| 1.48 | 0.567 | 0.734 | 1.153 | 3.024 |
| 1.85 | 0.530 | 0.738 | 1.135 | 4.667 |
| 2.53 | 0.456 | 0.737 | 1.095 | 1.564 |
| 3.20 | 0.405 | 0.713 | 1.044 | 0.923 |
| 3.87 | 0.374 | 0.696 | 1.008 | 0.813 |

A hop's forward barrier is its saddle less its start, and its backward one the saddle less its end. The last column is the furthest that any other atom ends from where it began, which is large when the hop rearranges its surroundings.

| Hop | Length (Å) | Start (eV) | Saddle (eV) | End (eV) | Forward (eV) | Back (eV) | Steps | Others move (Å) |
| --- | --- | --- | --- | --- | --- | --- | --- | --- |
| 1 | 2.32 | 0.961 | 3.159 | 0.780 | 2.198 | 2.378 | 205 | 0.65 |
| 2 | 2.35 | 0.769 | 0.946 | 0.521 | 0.177 | 0.425 | 219 | 1.16 |
| 3 | 2.35 | 0.767 | 0.945 | 0.518 | 0.178 | 0.427 | 228 | 1.08 |
| 4 | 2.36 | 0.583 | 3.919 | 0.813 | 3.336 | 3.106 | 111 | 0.54 |
| 5 | 2.36 | 0.906 | 3.889 | 0.263 | 2.983 | 3.625 | 302 | 0.82 |
| 6 | 2.36 | did not converge |  |  |  |  |  |  |
| 7 | 2.37 | 0.213 | 3.739 | 0.943 | 3.526 | 2.796 | 226 | 0.81 |
| 8 | 2.38 | 0.459 | 3.846 | 0.895 | 3.386 | 2.950 | 239 | 0.72 |
| 9 | 2.38 | did not converge |  |  |  |  |  |  |
| 10 | 2.38 | did not converge |  |  |  |  |  |  |
| 11 | 2.38 | 0.778 | 2.999 | 1.303 | 2.221 | 1.696 | 281 | 0.87 |
| 12 | 2.39 | 0.891 | 2.513 | 0.749 | 1.622 | 1.764 | 262 | 0.69 |
| 13 | 2.39 | did not converge |  |  |  |  |  |  |
| 14 | 2.39 | 0.748 | 3.575 | 0.842 | 2.828 | 2.733 | 190 | 0.44 |
| 15 | 2.39 | did not converge |  |  |  |  |  |  |
| 16 | 2.39 | did not converge |  |  |  |  |  |  |
| 17 | 2.41 | did not converge |  |  |  |  |  |  |
| 18 | 2.41 | did not converge |  |  |  |  |  |  |
| 19 | 2.41 | 0.213 | 4.212 | 0.895 | 3.999 | 3.316 | 325 | 0.90 |
| 20 | 2.41 | did not converge |  |  |  |  |  |  |
| 21 | 2.41 | 0.905 | 3.956 | 0.813 | 3.052 | 3.143 | 377 | 0.41 |
| 22 | 2.41 | did not converge |  |  |  |  |  |  |
| 23 | 2.42 | 0.946 | 2.551 | 0.000 | 1.605 | 2.551 | 259 | 0.55 |
| 24 | 2.43 | 0.214 | 4.606 | 0.459 | 4.392 | 4.147 | 293 | 1.36 |
| 25 | 2.43 | 0.000 | 2.553 | 1.304 | 2.553 | 1.250 | 235 | 0.32 |
| 26 | 2.43 | did not converge |  |  |  |  |  |  |
| 27 | 2.43 | did not converge |  |  |  |  |  |  |
| 28 | 2.43 | did not converge |  |  |  |  |  |  |
| 29 | 2.44 | did not converge |  |  |  |  |  |  |
| 30 | 2.44 | did not converge |  |  |  |  |  |  |
| 31 | 2.45 | did not converge |  |  |  |  |  |  |
| 32 | 2.47 | did not converge |  |  |  |  |  |  |
| 33 | 2.48 | did not converge |  |  |  |  |  |  |
| 34 | 2.62 | 0.263 | 3.107 | 0.778 | 2.844 | 2.329 | 222 | 0.73 |
| 35 | 2.64 | did not converge |  |  |  |  |  |  |
| 36 | 2.64 | 0.946 | 3.851 | 0.843 | 2.904 | 3.008 | 322 | 0.43 |
| 37 | 2.66 | 0.214 | 4.440 | 0.263 | 4.226 | 4.177 | 163 | 0.88 |
| 38 | 2.67 | 0.214 | 3.772 | 0.779 | 3.558 | 2.992 | 99 | 0.74 |
| 39 | 2.68 | 0.767 | 3.609 | 0.906 | 2.842 | 2.703 | 119 | 0.56 |
| 40 | 2.68 | did not converge |  |  |  |  |  |  |
| 41 | 2.70 | did not converge |  |  |  |  |  |  |
| 42 | 2.71 | 0.907 | 3.161 | 0.781 | 2.254 | 2.380 | 176 | 0.63 |
| 43 | 2.74 | 0.820 | 2.947 | 0.780 | 2.127 | 2.167 | 294 | 0.48 |
| 44 | 2.77 | 0.779 | 1.940 | 0.781 | 1.160 | 1.159 | 378 | 0.68 |
| 45 | 2.77 | did not converge |  |  |  |  |  |  |
| 46 | 2.77 | 0.908 | 4.667 | 0.813 | 3.759 | 3.854 | 119 | 0.52 |
| 47 | 2.80 | did not converge |  |  |  |  |  |  |
| 48 | 2.80 | did not converge |  |  |  |  |  |  |

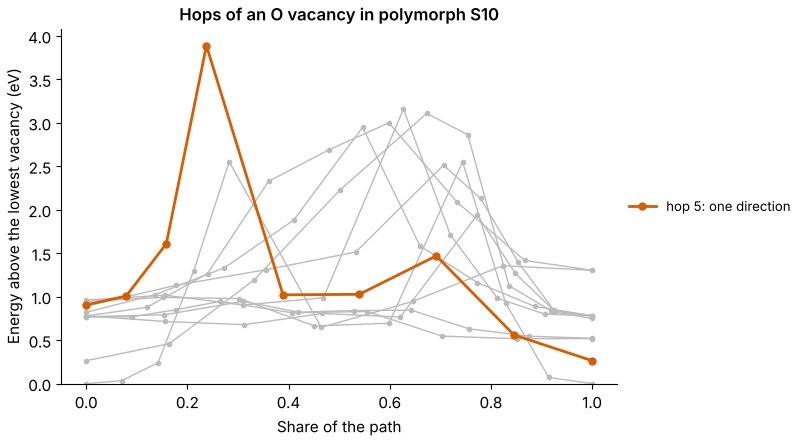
The energy along the ten lowest hops of an O vacancy in polymorph S10, and 1 more that opens a way across, with a point for each image of the band. The coloured ones are those that first open a way across the crystal.

The ends also give a vacancy's energy on each kind of site. Where the lowest and highest differ, the vacancy can relax in more than one way.

| Atoms | Lowest end (eV) | Highest end (eV) |
| --- | --- | --- |
| 18 | 0.000 | 0.000 |
| 3 | 0.213 | 0.214 |
| 14 | 0.263 | 0.263 |
| 9 | 0.459 | 0.459 |
| 22 | 0.518 | 0.518 |
| 7 | 0.521 | 0.521 |
| 11 | 0.583 | 0.583 |
| 10 | 0.748 | 0.749 |
| 5 | 0.767 | 0.769 |
| 2 | 0.778 | 0.778 |
| 15 | 0.778 | 0.780 |
| 24 | 0.780 | 0.781 |
| 20 | 0.813 | 0.813 |
| 13 | 0.820 | 0.820 |
| 23 | 0.842 | 0.843 |
| 1 | 0.891 | 0.891 |
| 19 | 0.895 | 0.895 |
| 6 | 0.905 | 0.907 |
| 16 | 0.908 | 0.908 |
| 17 | 0.943 | 0.943 |
| 8 | 0.946 | 0.946 |
| 4 | 0.961 | 0.961 |
| 21 | 1.303 | 1.304 |

An easy hop may only rattle a vacancy between two sites. So the hops and their copies under the symmetry were added in order of their saddles, until they joined a site to its own image in another cell. That saddle, measured from the lowest vacancy, is the barrier to crossing the crystal.

| Crosses | Barrier (eV) | Set by hop |
| --- | --- | --- |
| along [1 0 0] | 3.889 | 5 |

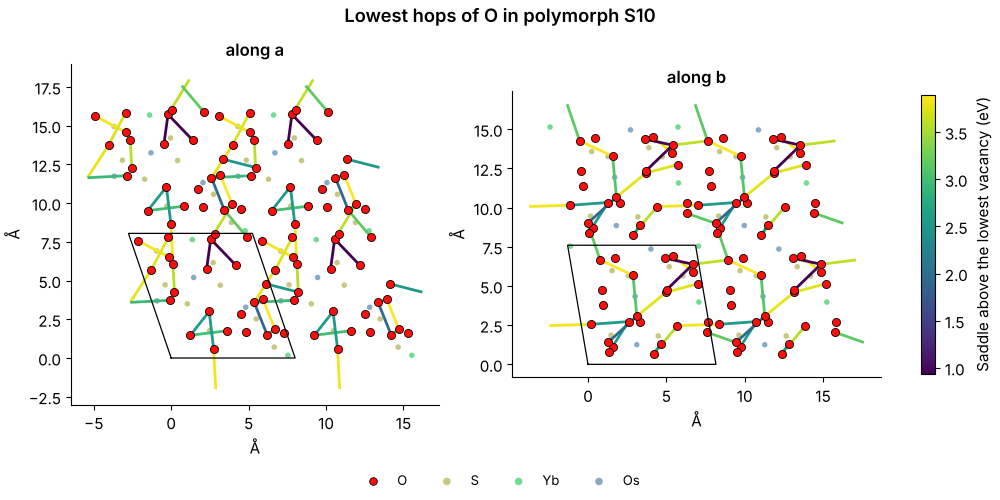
The O sites of polymorph S10 (outlined) and the hops between them whose saddles lie at most 3.89 eV above the lowest vacancy, drawn as straight lines and coloured by that height. They cross the crystal along [1 0 0]. The black outline is the smallest cell (a, b, c = 7.94, 8.24, 8.54 Å; α, β, γ = 107°, 95°, 104°), whose axes needn't be the conventional cell's. Hops that overlap in projection may lie at different depths.

An O vacancy crosses the crystal along [1 0 0] over 3.89 eV. The barrier in another direction isn't known, as the bands that would join the sites that way did not converge. Of the 48 bands, 24 did not converge and are left out, so an easier way may exist.

With no vacancies put in, the molecular dynamics of the perfect crystal resolved a D for O at 900, 1175 and 1475 K (only as an upper limit at 900, 1175 and 1475 K). At 1475 K it was at most 1.4 × 10⁻⁶ cm²/s, with 59 of 192 atoms beyond 2 Å and 0 beyond 6 Å. Of the other atoms 1% went beyond 2 Å.

## Hops of a Yb vacancy

Taking out one Yb ion leaves a cell of charge -2, by the nominal charges, and that was given to the potential. The box was 2×2×2 cells, with 296 sites and a width of 15.1 Å. All energies are differences at one charge. In P1 the cell's 2 Yb sites are of 2 kinds, with 3 distinct hops of up to 6.5 Å. All were calculated. A longer hop, or a way through another element's sites, can be easier, so the barriers below are upper bounds in that respect.

For each hop both ends were relaxed, and a band of seven images between them was relaxed with its highest image climbing to the saddle, until no nudged force was over 0.03 eV/Å. Each band follows, with the moving ion's fractional coordinates. Energies are measured from the lowest point of all the bands, which is the vacancy's lowest form and can lie between two sites. A band can settle on a ridge or fail to converge, so those that failed, and those within 0.25 eV of the highest crossing, were tried twice more from other starts. The lowest is kept.

Hop 1 takes the ion from the site of atom 34 in cell [0 0 −1] to that of atom 33. At the highest image its neighbours are O at 2.15, O at 2.20, O at 2.22, O at 2.33, O at 2.35, O at 2.57 Å.

| Path (Å) | x | y | z | Energy (eV) |
| --- | --- | --- | --- | --- |
| 0.00 | 0.532 | 0.502 | -0.050 | 0.000 |
| 1.81 | 0.556 | 0.548 | -0.056 | 0.369 |
| 3.62 | 0.653 | 0.746 | -0.018 | 1.844 |
| 5.41 | 0.668 | 0.774 | -0.007 | 1.639 |
| 7.19 | 0.687 | 0.799 | -0.003 | 1.627 |
| 8.97 | 0.754 | 0.864 | 0.018 | 1.954 |
| 10.36 | 0.902 | 0.919 | 0.002 | 1.184 |
| 11.74 | 0.964 | 0.931 | 0.002 | 0.310 |
| 13.12 | 0.989 | 0.940 | 0.010 | 0.116 |

A hop's forward barrier is its saddle less its start, and its backward one the saddle less its end. The last column is the furthest that any other atom ends from where it began, which is large when the hop rearranges its surroundings.

| Hop | Length (Å) | Start (eV) | Saddle (eV) | End (eV) | Forward (eV) | Back (eV) | Steps | Others move (Å) |
| --- | --- | --- | --- | --- | --- | --- | --- | --- |
| 1 | 4.45 | 0.000 | 1.954 | 0.116 | 1.954 | 1.839 | 391 | 0.93 |
| 2 | 5.61 | did not converge |  |  |  |  |  |  |
| 3 | 6.21 | did not converge |  |  |  |  |  |  |

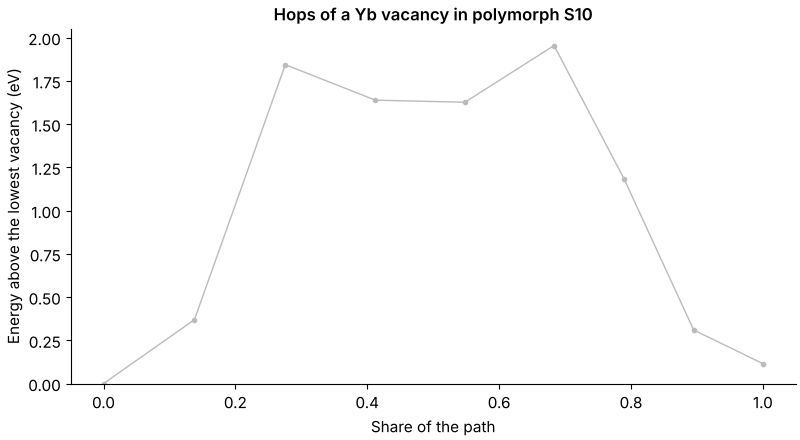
The energy along 1 hop of a Yb vacancy in polymorph S10, with a point for each image of the band.

The ends also give a vacancy's energy on each kind of site. Where the lowest and highest differ, the vacancy can relax in more than one way.

| Atoms | Lowest end (eV) | Highest end (eV) |
| --- | --- | --- |
| 33 | 0.000 | 0.000 |
| 34 | 0.116 | 0.116 |

An easy hop may only rattle a vacancy between two sites. So the hops and their copies under the symmetry were added in order of their saddles, until they joined a site to its own image in another cell. That saddle, measured from the lowest vacancy, is the barrier to crossing the crystal.

The bands that converged don't join the Yb sites into any path across the crystal. Of the 3, 2 did not converge, so such a path may exist.

With no vacancies put in, no diffusion of Yb through the framework was resolved in 40 ps at up to 1475 K.

No run with vacancies was made.

In the bands of O the potential warned, for 98% of the configurations, that its answers are less reliable.
